# The electronic properties of each polymorph of Er3Bi8Sb

Er3Bi8Sb is treated as an alloy, with no charges. A search with a learned interatomic potential found its low states, of which a few were chosen to stand for the rest. The states were relaxed in DFT (VASP 6.6.1, r²SCAN+rVV10, PAW, a cutoff of 600 eV, no spin-orbit coupling and no U), keeping their symmetry. They were picked by the potential's energies, as the lowest states of the close polymorphs and of some unlike ones, with samples of the orderings, so some low states are left out. The relaxations used a coarser k-mesh than the final energies and bands. The 4f electrons of Er were held in the core. A structure is given by its space group, its conventional cell in Å and degrees, and one atom of each site, with its Wyckoff position and fractional coordinates. Wave vectors and meshes refer to the primitive cell that was calculated, which isn't always the one printed. An atom's neighbours are those within 1.2 times the distance of its nearest, with each distance scaled by the two atoms' covalent radii, and any within the sum of those radii.

The states, with their space group (at a looser tolerance than in the listed structures), their energy in meV per atom above the lowest in DFT and in the learned potential, their volume in Å³/atom, and their r²SCAN+rVV10 gap in eV:
F1-1 (one ordering of polymorph F1), Cm: 0.0, 0.0, 30.76, metal
F1-9 (an ordering of polymorph F1), P1: +3.2, +2.8, 30.61, metal
F1-134 (an ordering of polymorph F1), P1: +8.2, +6.4, 30.58, metal
F2-1 (one ordering of polymorph F2), Cm: +8.4, +10.8, 30.68, metal
F1-400 (an ordering of polymorph F1), P1: +9.7, +9.0, 30.60, metal
F2-20 (an ordering of polymorph F2), Cm: +10.1, +13.2, 30.70, metal
F2-169 (an ordering of polymorph F2), P1: +13.3, +16.1, 30.61, metal
F2-373 (an ordering of polymorph F2), P1: +16.9, +19.5, 30.65, metal
F1-SQS (a special quasirandom structure of polymorph F1), P1: +23.6, +24.4, 30.71, metal, not fully relaxed
DFT failed for 1 more state: 1 ran out of time.

The polymorphs in DFT, with the static energy of the lowest state calculated for each, in meV per atom above the lowest of all and then against the competing mixture:
F1: 0.0, +90.8
F2: +8.4, +99.2
Of the potential's leading polymorphs, F3, S15, S35 and S46 have no DFT result.
In static DFT Er3Bi8Sb lies 90.8 meV/atom above Bi and Er3Bi2Sb, which are DFT's lowest mixture of the solids that the potential put in a mixture at any temperature. With the potential's free energies shifted by DFT, the lowest polymorph with DFT and its free energy above the products in meV per atom are F1 at +88.6 at 100 K, F1 at +85.0 at 300 K, F1 at +81.4 at 450 K, F1 at +77.0 at 600 K and F1 at +67.2 at 900 K. On that basis, at 100, 300, 450, 600 and 900 K Er3Bi8Sb is unstable, and would split into Bi and Er3Bi2Sb.

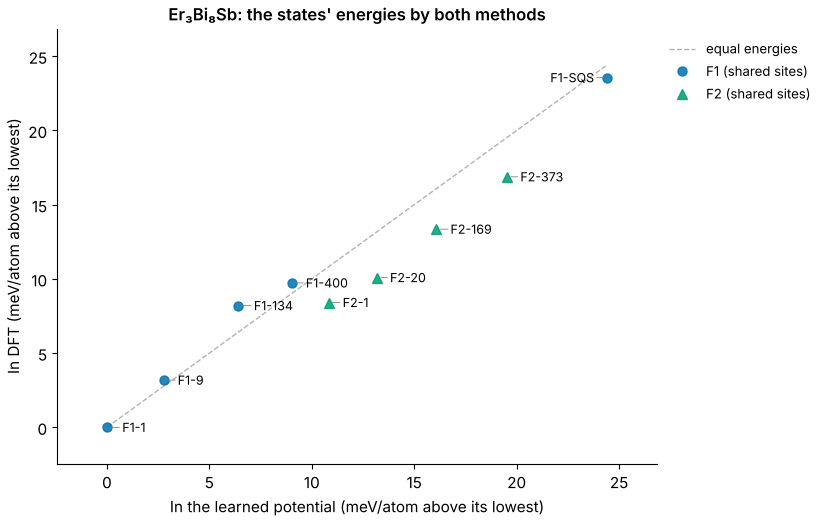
The static energies of the 9 states calculated in r²SCAN+rVV10 against the learned potential's, by polymorph. Both put F1-1 lowest. After a common shift the two differ by 1.7 meV/atom, as a root mean square.

## Each polymorph's properties

Each polymorph has its own properties, averaged over its own orderings and no others. An ordering's share is the potential's, for all the orderings that it stands for, times the Boltzmann factor of what DFT changes in the energy of its cell. Where one ordering's DFT energy is rough, its polymorph keeps the potential's shares, and DFT moves no weight. An error of 1 meV per atom in a large cell is several kT, so DFT's shares can fall on one ordering by chance, and the average under the potential's own shares follows in brackets. The spread is that over the orderings. The polymorphs' properties are for static structures, with no thermal expansion and no shift of the gap by vibrations.

Polymorph F1 at 100 K: F1-1 100%. That is 1.0 effective orderings, and DFT moved under 0.05% of the weight.
volume: 30.76 Å³/atom, spread 0.00 (30.76)
share that is metallic: 1.00
r²SCAN+rVV10 gap: 0.000 eV
density of states at the Fermi level: 0.232 per eV and atom

Polymorph F1 at 200 K: F1-1 98%, F1-9 1.8%. That is 1.0 effective orderings, and DFT moved 3.8% of the weight.
volume: 30.76 Å³/atom, spread 0.02 (30.75)
share that is metallic: 1.00
r²SCAN+rVV10 gap: 0.000 eV
density of states at the Fermi level: 0.232 per eV and atom, spread 0.001 (0.232)

Polymorph F1 at 300 K: F1-1 81%, F1-9 19%. That is 1.4 effective orderings, and DFT moved 15% of the weight.
volume: 30.73 Å³/atom, spread 0.06 (30.71)
share that is metallic: 1.00
r²SCAN+rVV10 gap: 0.000 eV
density of states at the Fermi level: 0.234 per eV and atom, spread 0.004 (0.235)

Polymorph F1 at 450 K: F1-9 58%, F1-1 39%, F1-134 2.6%. That is 2.0 effective orderings, and DFT moved 15% of the weight.
volume: 30.67 Å³/atom, spread 0.07 (30.65)
share that is metallic: 1.00
r²SCAN+rVV10 gap: 0.000 eV
density of states at the Fermi level: 0.238 per eV and atom, spread 0.006 (0.241)

Polymorph F1 at 600 K: F1-9 68%, F1-1 17%, F1-134 11%, F1-400 3.9%. That is 2.0 effective orderings, and DFT moved 21% of the weight.
volume: 30.64 Å³/atom, spread 0.06 (30.62)
share that is metallic: 1.00
r²SCAN+rVV10 gap: 0.000 eV
density of states at the Fermi level: 0.241 per eV and atom, spread 0.006 (0.244)

Polymorph F1 at 750 K: F1-9 60%, F1-134 21%, F1-400 11%, F1-1 8.1%. That is 2.4 effective orderings, and DFT moved 21% of the weight.
volume: 30.62 Å³/atom, spread 0.04 (30.61)
share that is metallic: 1.00
r²SCAN+rVV10 gap: 0.000 eV
density of states at the Fermi level: 0.243 per eV and atom, spread 0.006 (0.246)

Polymorph F1 at 900 K: F1-9 47%, F1-134 28%, F1-400 21%, F1-1 4.2%. That is 2.9 effective orderings, and DFT moved 18% of the weight.
volume: 30.61 Å³/atom, spread 0.03 (30.60)
share that is metallic: 1.00
r²SCAN+rVV10 gap: 0.000 eV
density of states at the Fermi level: 0.244 per eV and atom, spread 0.007 (0.246)

Polymorph F1 at 1050 K: F1-9 36%, F1-134 31%, F1-400 30%, F1-1 2.3%. That is 3.1 effective orderings, and DFT moved 16% of the weight.
volume: 30.61 Å³/atom, spread 0.03 (30.60)
share that is metallic: 1.00
r²SCAN+rVV10 gap: 0.000 eV
density of states at the Fermi level: 0.244 per eV and atom, spread 0.007 (0.246)

Polymorph F1 at 1200 K: F1-400 39%, F1-134 32%, F1-9 28%, F1-1 1.4%. That is 3.0 effective orderings, and DFT moved 13% of the weight.
volume: 30.60 Å³/atom, spread 0.02 (30.60)
share that is metallic: 1.00
r²SCAN+rVV10 gap: 0.000 eV
density of states at the Fermi level: 0.243 per eV and atom, spread 0.007 (0.245)

Polymorph F1 at 1500 K: F1-400 53%, F1-134 29%, F1-9 17%. That is 2.5 effective orderings, and DFT moved 10% of the weight.
volume: 30.60 Å³/atom, spread 0.02 (30.60)
share that is metallic: 1.00
r²SCAN+rVV10 gap: 0.000 eV
density of states at the Fermi level: 0.243 per eV and atom, spread 0.007 (0.244)

Polymorph F1 at 1800 K: F1-400 63%, F1-134 25%, F1-9 12%. That is 2.1 effective orderings, and DFT moved 7.1% of the weight.
volume: 30.60 Å³/atom, spread 0.01 (30.60)
share that is metallic: 1.00
r²SCAN+rVV10 gap: 0.000 eV
density of states at the Fermi level: 0.242 per eV and atom, spread 0.007 (0.243)

Polymorph F2 at 100 K: F2-1 90%, F2-20 10%. That is 1.2 effective orderings, and DFT moved 10% of the weight.
volume: 30.68 Å³/atom, spread 0.01 (30.68)
share that is metallic: 1.00
r²SCAN+rVV10 gap: 0.000 eV
density of states at the Fermi level: 0.251 per eV and atom, spread 0.001 (0.251)

Polymorph F2 at 200 K: F2-1 51%, F2-20 49%. That is 2.0 effective orderings, and DFT moved 36% of the weight.
volume: 30.69 Å³/atom, spread 0.01 (30.68)
share that is metallic: 1.00
r²SCAN+rVV10 gap: 0.000 eV
density of states at the Fermi level: 0.249 per eV and atom, spread 0.002 (0.250)

Polymorph F2 at 300 K: F2-20 65%, F2-1 33%, F2-169 1.9%. That is 1.9 effective orderings, and DFT moved 30% of the weight.
volume: 30.69 Å³/atom, spread 0.01 (30.68)
share that is metallic: 1.00
r²SCAN+rVV10 gap: 0.000 eV
density of states at the Fermi level: 0.249 per eV and atom, spread 0.003 (0.250)

Polymorph F2 at 450 K: F2-20 69%, F2-1 20%, F2-169 11%. That is 1.9 effective orderings, and DFT moved 17% of the weight.
volume: 30.68 Å³/atom, spread 0.03 (30.68)
share that is metallic: 1.00
r²SCAN+rVV10 gap: 0.000 eV
density of states at the Fermi level: 0.250 per eV and atom, spread 0.006 (0.251)

Polymorph F2 at 600 K: F2-20 62%, F2-169 23%, F2-1 13%, F2-373 2.2%. That is 2.2 effective orderings, and DFT moved 11% of the weight.
volume: 30.67 Å³/atom, spread 0.04 (30.67)
share that is metallic: 1.00
r²SCAN+rVV10 gap: 0.000 eV
density of states at the Fermi level: 0.252 per eV and atom, spread 0.008 (0.253)

Polymorph F2 at 750 K: F2-20 52%, F2-169 33%, F2-1 8.7%, F2-373 6.3%. That is 2.6 effective orderings, and DFT moved 8.1% of the weight.
volume: 30.66 Å³/atom, spread 0.04 (30.66)
share that is metallic: 1.00
r²SCAN+rVV10 gap: 0.000 eV
density of states at the Fermi level: 0.255 per eV and atom, spread 0.009 (0.256)

Polymorph F2 at 900 K: F2-20 43%, F2-169 39%, F2-373 12%, F2-1 6.2%. That is 2.9 effective orderings, and DFT moved 6.2% of the weight.
volume: 30.66 Å³/atom, spread 0.04 (30.65)
share that is metallic: 1.00
r²SCAN+rVV10 gap: 0.000 eV
density of states at the Fermi level: 0.256 per eV and atom, spread 0.009 (0.257)

Polymorph F2 at 1050 K: F2-169 41%, F2-20 35%, F2-373 20%, F2-1 4.5%. That is 3.0 effective orderings, and DFT moved 4.8% of the weight.
volume: 30.65 Å³/atom, spread 0.04 (30.65)
share that is metallic: 1.00
r²SCAN+rVV10 gap: 0.000 eV
density of states at the Fermi level: 0.258 per eV and atom, spread 0.008 (0.258)

Polymorph F2 at 1200 K: F2-169 40%, F2-20 28%, F2-373 28%, F2-1 3.4%. That is 3.1 effective orderings, and DFT moved 3.7% of the weight.
volume: 30.65 Å³/atom, spread 0.04 (30.64)
share that is metallic: 1.00
r²SCAN+rVV10 gap: 0.000 eV
density of states at the Fermi level: 0.259 per eV and atom, spread 0.008 (0.259)

Polymorph F2 at 1500 K: F2-373 43%, F2-169 36%, F2-20 19%, F2-1 2.0%. That is 2.9 effective orderings, and DFT moved 2.3% of the weight.
volume: 30.64 Å³/atom, spread 0.03 (30.64)
share that is metallic: 1.00
r²SCAN+rVV10 gap: 0.000 eV
density of states at the Fermi level: 0.260 per eV and atom, spread 0.007 (0.260)

Polymorph F2 at 1800 K: F2-373 55%, F2-169 30%, F2-20 13%, F2-1 1.3%. That is 2.4 effective orderings, and DFT moved 1.4% of the weight.
volume: 30.64 Å³/atom, spread 0.03 (30.64)
share that is metallic: 1.00
r²SCAN+rVV10 gap: 0.000 eV
density of states at the Fermi level: 0.260 per eV and atom, spread 0.006 (0.260)

The average density of states at the Fermi level of polymorph F1 at 300 K, as each ordering's share times its value:
F1-1: 0.8088 × 0.232 = 0.1873
F1-9: 0.1905 × 0.242 = 0.0461
F1-134: 0.0006 × 0.254 = 0.0002
The sum is 0.2336 over shares of 0.9999, which gives 0.234 per eV and atom.

The average density of states at the Fermi level of polymorph F1 at 900 K, as each ordering's share times its value:
F1-9: 0.4710 × 0.242 = 0.1139
F1-134: 0.2778 × 0.254 = 0.0704
F1-400: 0.2095 × 0.237 = 0.0496
F1-1: 0.0416 × 0.232 = 0.0096
The sum is 0.2436 over shares of 0.9999, which gives 0.244 per eV and atom.

The average density of states at the Fermi level of polymorph F2 at 300 K, as each ordering's share times its value:
F2-20: 0.6533 × 0.247 = 0.1615
F2-1: 0.3280 × 0.251 = 0.0823
F2-169: 0.0186 × 0.266 = 0.0050
The sum is 0.2487 over shares of 0.9999, which gives 0.249 per eV and atom.

The average density of states at the Fermi level of polymorph F2 at 900 K, as each ordering's share times its value:
F2-20: 0.4261 × 0.247 = 0.1053
F2-169: 0.3878 × 0.266 = 0.1032
F2-373: 0.1246 × 0.260 = 0.0324
F2-1: 0.0615 × 0.251 = 0.0154
The sum is 0.2563 over shares of 1.0000, which gives 0.256 per eV and atom.

The mean density of states of polymorph F1 at 300 K, per eV and atom, every 0.2 eV from -8 eV, with each ordering's valence top or Fermi level at 0:
0.00 0.00 0.00 0.00 0.00 0.00 0.00 0.00 0.00 0.00 0.00 0.00 0.00 0.01 0.04 0.10 0.30 0.50 0.58 0.51 0.47 0.52 0.57 0.64 0.63 0.61 0.68 0.70 0.69 0.78 0.83 0.77 0.75 0.72 0.75 0.65 0.57 0.60 0.57 0.36 0.22 0.20 0.29 0.49 0.52 0.59 0.50 0.45 0.59 0.69 0.65 0.76 0.77 0.84 0.89 0.85 0.83

The mean density of states of polymorph F1 at 900 K, per eV and atom, every 0.2 eV from -8 eV, with each ordering's valence top or Fermi level at 0:
0.00 0.00 0.00 0.00 0.00 0.00 0.00 0.00 0.00 0.00 0.00 0.00 0.00 0.01 0.04 0.10 0.31 0.52 0.59 0.46 0.46 0.52 0.60 0.60 0.61 0.62 0.72 0.65 0.69 0.73 0.85 0.76 0.76 0.76 0.69 0.64 0.65 0.57 0.58 0.39 0.22 0.21 0.31 0.46 0.53 0.55 0.52 0.43 0.58 0.66 0.68 0.73 0.77 0.84 0.84 0.81 0.78

The mean density of states of polymorph F2 at 300 K, per eV and atom, every 0.2 eV from -8 eV, with each ordering's valence top or Fermi level at 0:
0.00 0.00 0.00 0.00 0.00 0.00 0.00 0.00 0.00 0.00 0.00 0.00 0.00 0.02 0.08 0.17 0.45 0.53 0.54 0.56 0.43 0.54 0.62 0.60 0.64 0.70 0.69 0.67 0.65 0.81 0.79 0.74 0.76 0.73 0.64 0.66 0.59 0.49 0.47 0.29 0.24 0.24 0.37 0.48 0.50 0.60 0.62 0.63 0.70 0.74 0.70 0.75 0.72 0.74 0.82 0.90

The mean density of states of polymorph F2 at 900 K, per eV and atom, every 0.2 eV from -8 eV, with each ordering's valence top or Fermi level at 0:
0.00 0.00 0.00 0.00 0.00 0.00 0.00 0.00 0.00 0.00 0.00 0.00 0.00 0.02 0.07 0.18 0.45 0.52 0.53 0.54 0.45 0.53 0.63 0.59 0.65 0.69 0.68 0.65 0.67 0.80 0.79 0.74 0.76 0.72 0.66 0.65 0.61 0.51 0.46 0.29 0.26 0.23 0.35 0.49 0.50 0.56 0.62 0.65 0.69 0.71 0.72 0.76 0.71 0.74 0.80 0.85

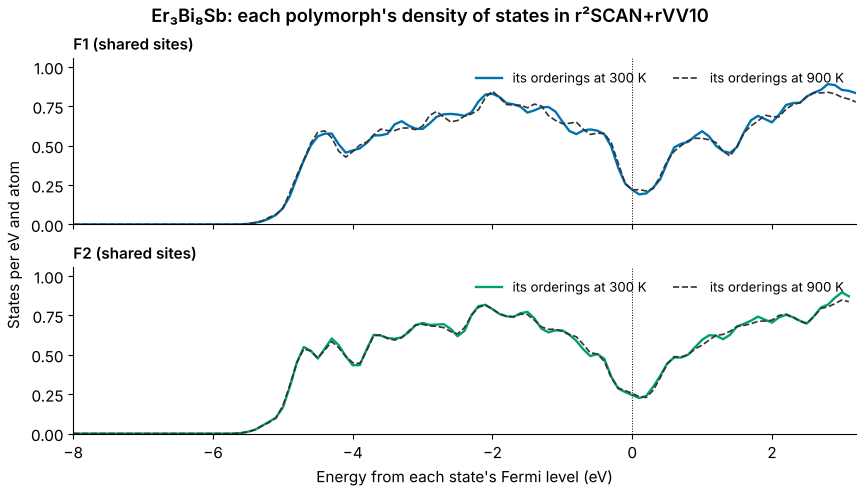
The density of states of F1 and F2. F1 and F2 are each averaged over its own static orderings, as weighted at 300 and 900 K. Each state's Fermi level is put at 0, and each is smeared by 0.1 eV.
